# Isotope shifts of the vibrations: Sr2SnB12O21, polymorph F1

The nominal charges in Sr2SnB12O21 are Sr +2, Sn +2, B +3 and O -2.

The state of this polymorph that was run is F1-1.

The modes are from r²SCAN+rVV10, in our DFT code.

Changing an isotope changes the masses and leaves the force constants alone, so the shifts show which atoms each line belongs to. The dynamical matrix was built again from the force constants that were calculated for the vibrations at Γ, with each of the elements below in turn given another mass, and modes were paired by the overlap of their eigenvectors. A star marks a pair whose squared overlap is under 0.7, where the new mass mixes neighbouring modes and the shift means little. The masses are physical constants.

| Element | Usual mass (amu) | Substituted mass (amu) |
| --- | --- | --- |
| B | 10.810 | 10.013 |
| O | 15.999 | 17.999 |
| Sr | 87.620 | 85.909 |
| Sn | 118.710 | 123.905 |

| cm⁻¹ | Symmetry | B's share (%), and shift with ¹⁰B (cm⁻¹) | O's share (%), and shift with ¹⁸O (cm⁻¹) | Sr's share (%), and shift with ⁸⁶Sr (cm⁻¹) | Sn's share (%), and shift with ¹²⁴Sn (cm⁻¹) |
| --- | --- | --- | --- | --- | --- |
| 26.4 | A | 4, 0.04 | 16, -0.24 | 1, 0.00 | 79, -0.44 |
| 97.5 | A | 2, 0.06 | 5, -0.30 | 32, 0.31 | 61, -1.30 |
| 101.3 | A | 1, 0.05 | 5, -0.32 | 91, 0.91 | 3, -0.05 |
| 112.2 | A | 2, 0.09 | 7, -0.52 | 19, 0.21 | 72, -1.71 |
| 117.7 | A | 6, 0.24 | 17, -1.20 | 59, 0.69 | 18, -0.43 |
| 127.4 | A | 1, 0.06 | 5, -0.40 | 93, 1.18 | 0, -0.01 |
| 131.8 | A | 2, 0.11 | 12, -1.02 | 83, 1.08 | 3, -0.08 |
| 149.4 | A | 9, 0.48 | 29, -2.54 | 58, 0.87 | 4, -0.12 |
| 160.6 | A | 8, 0.46 | 31, -3.03 | 56, 0.89 | 5, -0.17 |
| 176.9 | A | 12, 0.76 | 77, -7.70 | 11, 0.20 | 1, -0.02 |
| 180.9 | A | 12, 0.81 | 79, -8.18 | 8, 0.14 | 1, -0.03 |
| 219.3 | A | 10, 0.80 | 88, -11.08 | 2, 0.04 | 1, -0.03 |
| 221.3 | A | 10, 0.84 | 88, -11.17 | 1, 0.02 | 1, -0.06 |
| 251.0 | A | 12, 1.13 | 86, -12.54 | 1, 0.04 | 0, 0.00 |
| 255.4 | A | 12, 1.11 | 86, -12.65 | 2, 0.05 | 1, -0.04 |
| 262.5 | A | 3, 0.31 | 96, -14.49 | 0, 0.00 | 0, -0.01 |
| 268.9 | A | 10, 0.95 | 88, -13.63 | 2, 0.06 | 0, -0.02 |
| 295.7 | A | 14, 1.49 | 84, -14.43 | 2, 0.05 | 1, -0.03 |
| 300.9 | A | 15, 1.69* | 84, -14.48* | 1, 0.03 | 0, -0.01 |
| 301.1 | A | 14, 1.54* | 85, -14.94* | 1, 0.04 | 0, 0.00 |
| 307.1 | A | 15, 1.74 | 84, -14.93 | 1, 0.02 | 0, -0.01 |
| 318.3 | A | 5, 0.61 | 94, -17.11 | 1, 0.03 | 0, -0.01 |
| 348.9 | A | 15, 1.96 | 84, -17.15 | 0, 0.01 | 0, 0.00 |
| 351.7 | A | 13, 1.64 | 86, -17.77 | 0, 0.01 | 0, -0.01 |
| 356.4 | A | 8, 1.09 | 92, -18.72 | 0, 0.00 | 0, 0.00 |
| 377.3 | A | 21, 2.91 | 78, -17.34 | 1, 0.02 | 0, 0.00 |
| 382.0 | A | 21, 2.95 | 78, -17.59 | 0, 0.01 | 0, -0.01 |
| 405.6 | A | 10, 1.51* | 90, -20.95 | 0, 0.00 | 0, 0.00 |
| 406.4 | A | 5, 0.75* | 95, -22.23 | 0, 0.00 | 0, -0.01 |
| 412.8 | A | 10, 1.51 | 90, -21.43 | 0, 0.00 | 0, 0.00 |
| 432.5 | A | 22, 3.46 | 78, -19.73 | 0, 0.02 | 0, 0.00 |
| 437.5 | A | 21, 3.36 | 79, -20.21 | 0, 0.01 | 0, -0.01 |
| 449.8 | A | 22, 3.62 | 78, -20.60 | 0, 0.00 | 0, 0.00 |
| 471.3 | A | 17, 2.92 | 83, -22.80 | 0, 0.01 | 0, -0.01 |
| 474.5 | A | 17, 2.90 | 83, -23.03 | 0, 0.01 | 0, 0.00 |
| 479.5 | A | 12, 2.13 | 87, -24.43 | 0, 0.00 | 0, 0.00 |
| 496.9 | A | 27, 4.82 | 73, -21.59 | 0, 0.00 | 0, 0.00 |
| 501.6 | A | 28, 5.02 | 72, -21.66 | 0, 0.01 | 0, 0.00 |
| 509.8 | A | 6, 1.11 | 94, -27.43 | 0, 0.02 | 0, -0.01 |
| 519.8 | A | 17, 3.30 | 83, -25.00 | 0, 0.00 | 0, 0.00 |
| 522.7 | A | 18, 3.50 | 82, -24.85 | 0, 0.01 | 0, 0.00 |
| 547.0 | A | 42, 8.36 | 58, -19.47 | 0, 0.00 | 0, 0.00 |
| 573.1 | A | 24, 4.99 | 75, -25.77 | 0, 0.01 | 0, 0.00 |
| 580.2 | A | 23, 4.81 | 77, -26.41 | 0, 0.00 | 0, 0.00 |
| 594.3 | A | 27, 5.88 | 73, -25.67 | 0, 0.00 | 0, -0.01 |
| 596.3 | A | 26, 5.70 | 74, -26.05 | 0, 0.00 | 0, 0.00 |
| 609.5 | A | 38, 5.53* | 62, -18.16* | 0, 0.00 | 0, 0.00 |
| 614.0 | A | 23, 8.10* | 77, -32.62* | 0, 0.00 | 0, 0.00 |
| 620.8 | A | 42, 10.92* | 58, -20.64 | 0, 0.00 | 0, 0.00 |
| 623.8 | A | 31, 4.12* | 69, -29.66* | 0, 0.00 | 0, 0.00 |
| 626.2 | A | 32, 8.54 | 68, -23.56* | 0, 0.00 | 0, 0.00 |
| 632.0 | A | 39, 9.16 | 61, -23.09 | 0, 0.00 | 0, -0.01 |
| 638.7 | A | 35, 8.20 | 65, -24.91 | 0, 0.00 | 0, 0.00 |
| 648.6 | A | 33, 7.82 | 67, -25.94 | 0, 0.00 | 0, 0.00 |
| 650.2 | A | 60, 16.15* | 40, -13.47 | 0, 0.00 | 0, -0.01 |
| 655.5 | A | 30, 6.26 | 70, -27.85 | 0, 0.00 | 0, 0.00 |
| 659.3 | A | 33, 8.54 | 67, -25.99 | 0, 0.00 | 0, 0.00 |
| 684.0 | A | 54, 17.23* | 46, -14.50* | 0, 0.00 | 0, -0.01 |
| 687.0 | A | 41, 7.72* | 59, -27.53* | 0, 0.00 | 0, -0.01 |
| 699.6 | A | 53, 16.19* | 47, -16.70* | 0, 0.00 | 0, 0.00 |
| 701.4 | A | 41, 10.30* | 58, -24.32* | 0, 0.00 | 0, -0.01 |
| 720.9 | A | 40, 11.78 | 60, -23.61 | 0, 0.00 | 0, 0.00 |
| 745.0 | A | 41, 12.42 | 59, -24.21 | 0, 0.00 | 0, 0.00 |
| 761.3 | A | 31, 9.31 | 69, -29.78 | 0, 0.00 | 0, 0.00 |
| 768.2 | A | 32, 9.48 | 68, -30.10 | 0, 0.00 | 0, 0.00 |
| 783.7 | A | 27, 7.72 | 73, -34.11 | 0, 0.00 | 0, 0.00 |
| 791.5 | A | 34, 10.27 | 66, -30.71 | 0, 0.00 | 0, 0.00 |
| 797.1 | A | 13, 3.17 | 87, -40.65 | 0, 0.00 | 0, 0.00 |
| 803.6 | A | 46, 14.29 | 54, -23.80 | 0, 0.00 | 0, 0.00 |
| 818.2 | A | 12, 4.00 | 88, -42.53 | 0, 0.00 | 0, 0.00 |
| 826.5 | A | 31, 9.91 | 69, -32.77 | 0, 0.00 | 0, -0.01 |
| 834.0 | A | 31, 9.65 | 69, -33.73 | 0, 0.00 | 0, -0.01 |
| 848.3 | A | 40, 13.65 | 60, -28.25 | 0, 0.00 | 0, -0.01 |
| 872.3 | A | 47, 15.25 | 53, -27.95* | 0, 0.00 | 0, 0.00 |
| 874.6 | A | 45, 15.35 | 55, -27.55* | 0, 0.00 | 0, 0.00 |
| 881.8 | A | 48, 15.74 | 51, -28.23* | 0, 0.00 | 0, -0.01 |
| 886.1 | A | 45, 16.43 | 55, -25.82* | 0, 0.00 | 0, -0.01 |
| 895.2 | A | 50, 17.67 | 50, -25.14 | 0, 0.00 | 0, 0.00 |
| 920.3 | A | 61, 21.04 | 39, -22.84* | 0, 0.00 | 0, 0.00 |
| 929.2 | A | 52, 18.40 | 48, -25.88* | 0, 0.00 | 0, -0.01 |
| 945.9 | A | 66, 23.69 | 34, -20.09 | 0, 0.00 | 0, 0.00 |
| 970.4 | A | 51, 20.69 | 49, -23.86 | 0, 0.00 | 0, 0.00 |
| 985.2 | A | 59, 23.12 | 41, -22.01 | 0, 0.00 | 0, 0.00 |
| 1002.4 | A | 59, 22.52 | 41, -24.43 | 0, 0.00 | 0, 0.00 |
| 1014.2 | A | 85, 34.68 | 15, -7.40 | 0, 0.00 | 0, 0.00 |
| 1020.1 | A | 59, 23.23 | 41, -23.86 | 0, 0.00 | 0, 0.00 |
| 1036.7 | A | 71, 27.69* | 29, -17.36* | 0, 0.00 | 0, -0.01 |
| 1042.5 | A | 57, 23.86 | 43, -25.88 | 0, 0.00 | 0, 0.00 |
| 1053.5 | A | 76, 31.23 | 24, -15.37* | 0, 0.00 | 0, -0.01 |
| 1069.5 | A | 53, 23.87 | 46, -24.25* | 0, 0.00 | 0, 0.00 |
| 1074.8 | A | 76, 32.87 | 24, -12.95 | 0, 0.00 | 0, 0.00 |
| 1088.3 | A | 70, 29.69 | 30, -18.72 | 0, 0.00 | 0, -0.01 |
| 1096.8 | A | 63, 27.58 | 37, -21.64 | 0, 0.00 | 0, 0.00 |
| 1107.4 | A | 68, 29.93 | 32, -18.48* | 0, 0.00 | 0, 0.00 |
| 1112.4 | A | 73, 33.00 | 27, -14.92 | 0, 0.00 | 0, 0.00 |
| 1128.7 | A | 67, 28.98* | 33, -22.38* | 0, 0.00 | 0, -0.01 |
| 1133.4 | A | 57, 28.19* | 42, -21.60* | 0, 0.00 | 0, -0.01 |
| 1157.2 | A | 52, 24.36 | 48, -29.72 | 0, 0.00 | 0, 0.00 |
| 1172.4 | A | 63, 29.41 | 36, -23.50 | 0, 0.00 | 0, 0.00 |
| 1185.3 | A | 71, 32.19 | 29, -20.84* | 0, 0.00 | 0, -0.03 |
| 1186.6 | A | 73, 35.40 | 27, -15.39* | 0, 0.01 | 0, -0.01 |
| 1206.9 | A | 60, 29.85 | 40, -24.08 | 0, 0.01 | 0, -0.01 |
| 1220.1 | A | 60, 29.54 | 40, -25.54 | 0, 0.01 | 0, -0.01 |
| 1225.2 | A | 57, 28.34 | 43, -27.60 | 0, 0.01 | 0, 0.00 |
| 1254.0 | A | 58, 29.60 | 42, -27.45 | 0, 0.01 | 0, 0.00 |

For a small change of mass, or a mode that the element dominates, and unless the mode mixes with a near one of its own symmetry, a shift is close to ω[√(1 − s(1 − m/m′)) − 1], where m and m′ are the two masses and s is the element's share of the kinetic energy. That is exact for a diatomic molecule, and for any mode to first order in the change of mass. For the mode at 818 cm⁻¹ (A) with ¹⁸O that is 818.2 × [√(1 − 0.877 × 0.1111) − 1] = -40.91 cm⁻¹, against -42.53 from the whole matrix. The shifts are harmonic, and leave out the change of volume and the disorder of a mixture of isotopes.

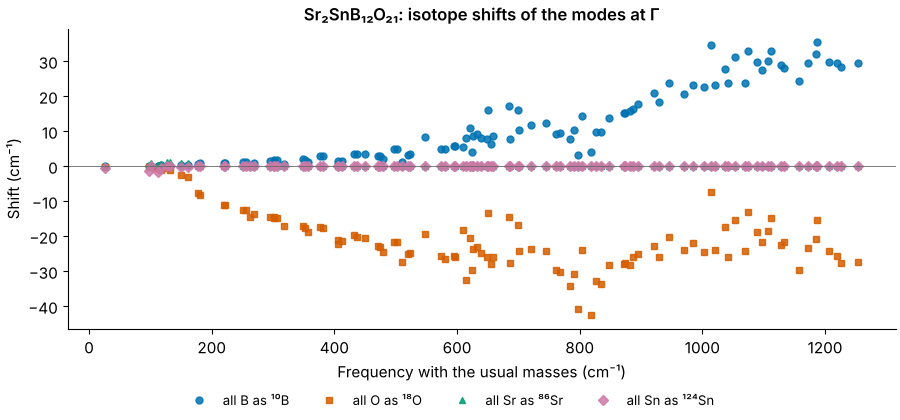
How far each real mode at Γ of polymorph F1 of Sr2SnB12O21 moves when all atoms of one element are given another isotope's mass.
